# The electronic properties of each polymorph of DyZnBi2Cl11

The nominal charges in DyZnBi2Cl11 are Dy +3, Zn +2, Bi +3 and Cl -1. A search with a learned interatomic potential found its low states, of which a few were chosen to stand for the rest. The states were relaxed in DFT (VASP 6.6.1, r²SCAN+rVV10, PAW, a cutoff of 600 eV, no spin-orbit coupling and no U), keeping their symmetry. They were picked by the potential's energies, as the lowest states of the close polymorphs and of some unlike ones, with samples of the orderings, so some low states are left out. The relaxations used a coarser k-mesh than the final energies and bands. The 4f electrons of Dy were held in the core. A structure is given by its space group, its conventional cell in Å and degrees, and one atom of each site, with its Wyckoff position and fractional coordinates. Wave vectors and meshes refer to the primitive cell that was calculated, which isn't always the one printed. An atom's neighbours are those within 1.2 times the distance of its nearest, with each distance scaled by the two atoms' covalent radii, and any within the sum of those radii.

The states, with their space group (at a looser tolerance than in the listed structures), their energy in meV per atom above the lowest in DFT and in the learned potential, their volume in Å³/atom, and their r²SCAN+rVV10 gap in eV:
F1-1 (one ordering of polymorph F1), P1: 0.0, 0.0, 26.00, 3.40
S70 (an ordered state), P1: +0.5, +1.2, 25.84, 3.44
F1-39 (an ordering of polymorph F1), P1: +0.6, +0.4, 26.11, 3.43
S69 (an ordered state of polymorph S70), P1: +0.7, +1.1, 25.85, 3.44
S71 (an ordered state of polymorph S70), P1: +0.7, +1.2, 25.84, 3.44
S73 (an ordered state of polymorph S70), P1: +0.8, +1.5, 25.95, 3.43
F3-1 (one ordering of polymorph F3), P1: +1.6, +0.4, 26.25, 3.68
S83 (an ordered state), P1: +1.6, +2.1, 25.99, 3.41
S79 (an ordered state of polymorph S81), P1: +1.7, +1.8, 26.03, 3.42
S81 (an ordered state), P1: +1.8, +1.8, 26.06, 3.41
S106 (an ordered state of polymorph S83), P1: +1.8, +2.6, 26.08, 3.51
S93 (an ordered state of polymorph S94), P1: +1.9, +2.3, 26.02, 3.37
S94 (an ordered state), P1: +2.0, +2.4, 26.05, 3.44
F2-1 (one ordering of polymorph F2), P1: +2.1, +0.3, 26.10, 3.34
F2-32 (an ordering of polymorph F2), P1: +2.2, +1.1, 26.14, 3.51
F2-176 (an ordering of polymorph F2), P1: +2.8, +2.9, 26.19, 3.53
F3-4 (an ordering of polymorph F3), P1: +2.8, +1.7, 26.26, 3.60
F3-18 (an ordering of polymorph F3), P1: +3.0, +5.0, 26.29, 3.73
S82 (an ordered state), P1: +3.5, +2.0, 26.21, 3.39
F2-200 (an ordering of polymorph F2), P1: +3.6, +3.5, 26.16, 3.39
F1-200 (an ordering of polymorph F1), P1: +4.8, +6.1, 25.89, 3.20
F1-154 (an ordering of polymorph F1), P1: +5.0, +5.4, 25.93, 3.06
F1-SQS (a special quasirandom structure of polymorph F1), P1: +5.4, +6.8, 25.99, 3.41
F3-36 (an ordering of polymorph F3), P1: +7.6, +7.8, 26.27, 3.61
S735 (an ordered state), P1: +11.4, +8.1, 27.21, 3.43
S377 (an ordered state), P1: +11.8, +6.0, 26.86, 3.87
S774 (an ordered state), Cm: +12.2, +8.4, 27.34, 3.44
S873 (an ordered state of polymorph S774), P1: +12.2, +8.8, 27.32, 3.45
S872 (an ordered state), P1: +13.2, +8.8, 27.30, 3.46
S587 (an ordered state), P21: +13.8, +7.3, 27.31, 3.86

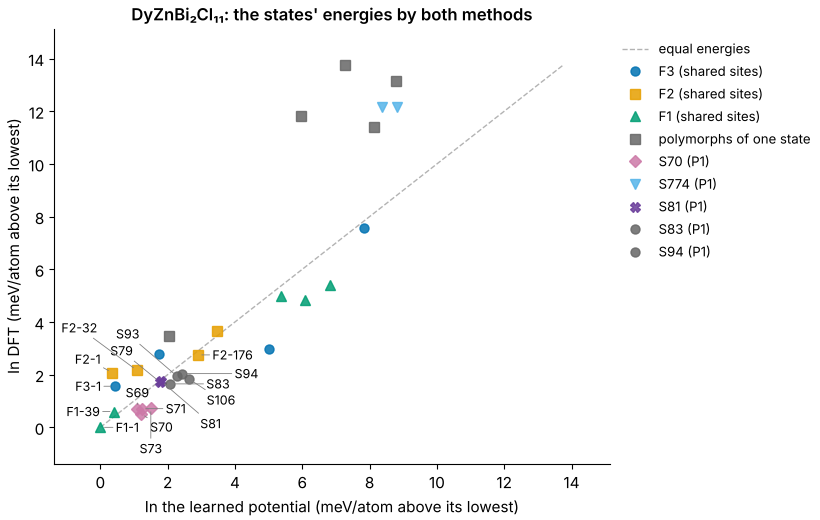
The static energies of the 30 states relaxed in r²SCAN+rVV10 against the learned potential's, by polymorph. Both put F1-1 lowest. After a common shift the two differ by 2.1 meV/atom, as a root mean square.

## Each polymorph's properties

Each polymorph has its own properties, averaged over its own orderings and no others. An ordering's share is the potential's, for all the orderings that it stands for, times the Boltzmann factor of what DFT changes in the energy of its cell. Where one ordering's DFT energy is rough, its polymorph keeps the potential's shares, and DFT moves no weight. An error of 1 meV per atom in a large cell is several kT, so DFT's shares can fall on one ordering by chance, and the average under the potential's own shares follows in brackets. The spread is that over the orderings. The polymorphs' properties are for static structures, with no thermal expansion and no shift of the gap by vibrations.

Polymorph F1 at 100 K: F1-1 84%, F1-39 16%. That is 1.4 effective orderings, and DFT moved 26% of the weight.
volume: 26.01 Å³/atom, spread 0.04 (26.04)
r²SCAN+rVV10 gap: 3.403 eV, spread 0.013 (3.413)
r²SCAN+rVV10 direct gap: 3.405 eV, spread 0.013 (3.414)
mean inverse hole mass: 0.23 per electron mass, spread 0.01 (0.24)
mean inverse electron mass: 0.97 per electron mass, spread 0.01 (0.97)

Polymorph F1 at 200 K: F1-1 54%, F1-39 46%. That is 2.0 effective orderings, and DFT moved 16% of the weight.
volume: 26.05 Å³/atom, spread 0.06 (26.07)
r²SCAN+rVV10 gap: 3.414 eV, spread 0.018 (3.420)
r²SCAN+rVV10 direct gap: 3.416 eV, spread 0.018 (3.422)
mean inverse hole mass: 0.24 per electron mass, spread 0.01 (0.24)
mean inverse electron mass: 0.96 per electron mass, spread 0.01 (0.96)

Polymorph F1 at 300 K: F1-39 59%, F1-1 41%. That is 1.9 effective orderings, and DFT moved 10% of the weight.
volume: 26.06 Å³/atom, spread 0.06 (26.08)
r²SCAN+rVV10 gap: 3.419 eV, spread 0.018 (3.422)
r²SCAN+rVV10 direct gap: 3.421 eV, spread 0.018 (3.424)
mean inverse hole mass: 0.24 per electron mass, spread 0.01 (0.24)
mean inverse electron mass: 0.96 per electron mass, spread 0.01 (0.96)

Polymorph F1 at 450 K: F1-39 67%, F1-1 32%. That is 1.8 effective orderings, and DFT moved 6.3% of the weight.
volume: 26.07 Å³/atom, spread 0.06 (26.08)
r²SCAN+rVV10 gap: 3.420 eV, spread 0.028 (3.423)
r²SCAN+rVV10 direct gap: 3.422 eV, spread 0.025 (3.425)
mean inverse hole mass: 0.24 per electron mass, spread 0.01 (0.24)
mean inverse electron mass: 0.96 per electron mass, spread 0.02 (0.96)

Polymorph F1 at 600 K: F1-39 70%, F1-1 28%, F1-154 1.4%. That is 1.8 effective orderings, and DFT moved 5.1% of the weight.
volume: 26.08 Å³/atom, spread 0.06 (26.08)
r²SCAN+rVV10 gap: 3.416 eV, spread 0.050 (3.421)
r²SCAN+rVV10 direct gap: 3.419 eV, spread 0.043 (3.424)
mean inverse hole mass: 0.24 per electron mass, spread 0.02 (0.24)
mean inverse electron mass: 0.96 per electron mass, spread 0.03 (0.96)

Polymorph F1 at 750 K: F1-39 70%, F1-1 25%, F1-154 3.5%, F1-200 2.1%. That is 1.8 effective orderings, and DFT moved 5.2% of the weight.
volume: 26.07 Å³/atom, spread 0.06 (26.08)
r²SCAN+rVV10 gap: 3.406 eV, spread 0.075 (3.416)
r²SCAN+rVV10 direct gap: 3.411 eV, spread 0.063 (3.419)
mean inverse hole mass: 0.23 per electron mass, spread 0.03 (0.24)
mean inverse electron mass: 0.95 per electron mass, spread 0.05 (0.95)

Polymorph F1 at 900 K: F1-39 67%, F1-1 22%, F1-154 6.1%, F1-200 4.3%. That is 2.0 effective orderings, and DFT moved 6.0% of the weight.
volume: 26.07 Å³/atom, spread 0.07 (26.08)
r²SCAN+rVV10 gap: 3.392 eV, spread 0.098 (3.406)
r²SCAN+rVV10 direct gap: 3.400 eV, spread 0.082 (3.411)
mean inverse hole mass: 0.23 per electron mass, spread 0.04 (0.24)
mean inverse electron mass: 0.94 per electron mass, spread 0.06 (0.95)

Polymorph F1 at 1050 K: F1-39 64%, F1-1 20%, F1-154 8.9%, F1-200 7.0%. That is 2.2 effective orderings, and DFT moved 6.8% of the weight.
volume: 26.06 Å³/atom, spread 0.08 (26.07)
r²SCAN+rVV10 gap: 3.376 eV, spread 0.116 (3.394)
r²SCAN+rVV10 direct gap: 3.386 eV, spread 0.097 (3.401)
mean inverse hole mass: 0.22 per electron mass, spread 0.05 (0.23)
mean inverse electron mass: 0.93 per electron mass, spread 0.07 (0.94)

Polymorph F1 at 1200 K: F1-39 60%, F1-1 18%, F1-154 12%, F1-200 10%. That is 2.4 effective orderings, and DFT moved 7.5% of the weight.
volume: 26.05 Å³/atom, spread 0.08 (26.06)
r²SCAN+rVV10 gap: 3.360 eV, spread 0.129 (3.381)
r²SCAN+rVV10 direct gap: 3.373 eV, spread 0.108 (3.390)
mean inverse hole mass: 0.21 per electron mass, spread 0.06 (0.22)
mean inverse electron mass: 0.92 per electron mass, spread 0.08 (0.93)

Polymorph F1 at 1500 K: F1-39 53%, F1-200 16%, F1-154 16%, F1-1 15%. That is 2.8 effective orderings, and DFT moved 8.7% of the weight.
volume: 26.03 Å³/atom, spread 0.09 (26.05)
r²SCAN+rVV10 gap: 3.330 eV, spread 0.144 (3.353)
r²SCAN+rVV10 direct gap: 3.348 eV, spread 0.121 (3.367)
mean inverse hole mass: 0.20 per electron mass, spread 0.06 (0.21)
mean inverse electron mass: 0.89 per electron mass, spread 0.10 (0.91)

Polymorph F1 at 1800 K: F1-39 46%, F1-200 22%, F1-154 19%, F1-1 13%. That is 3.2 effective orderings, and DFT moved 8.7% of the weight.
volume: 26.01 Å³/atom, spread 0.10 (26.03)
r²SCAN+rVV10 gap: 3.306 eV, spread 0.151 (3.328)
r²SCAN+rVV10 direct gap: 3.328 eV, spread 0.126 (3.346)
mean inverse hole mass: 0.19 per electron mass, spread 0.07 (0.20)
mean inverse electron mass: 0.88 per electron mass, spread 0.10 (0.89)

Polymorph S70, which is taken as one ordered structure:
volume: 25.84 Å³/atom
r²SCAN+rVV10 gap: 3.439 eV
r²SCAN+rVV10 direct gap: 3.471 eV
mean inverse hole mass: 0.70 per electron mass
mean inverse electron mass: 1.05 per electron mass

Polymorph F3 at 100 K: F3-18 61%, F3-1 39%. That is 1.9 effective orderings, and DFT moved 61% of the weight.
volume: 26.27 Å³/atom, spread 0.02 (26.25)
r²SCAN+rVV10 gap: 3.708 eV, spread 0.026 (3.675)
r²SCAN+rVV10 direct gap: 3.857 eV, spread 0.021 (3.831)
mean inverse hole mass: 0.02 per electron mass, spread 0.10 (-0.11)
mean inverse electron mass: 0.71 per electron mass, spread 0.00 (0.70)

Polymorph F3 at 200 K: F3-18 63%, F3-1 36%, F3-4 1.1%. That is 1.9 effective orderings, and DFT moved 63% of the weight.
volume: 26.27 Å³/atom, spread 0.02 (26.25)
r²SCAN+rVV10 gap: 3.708 eV, spread 0.028 (3.674)
r²SCAN+rVV10 direct gap: 3.856 eV, spread 0.024 (3.828)
mean inverse hole mass: 0.02 per electron mass, spread 0.10 (-0.10)
mean inverse electron mass: 0.71 per electron mass, spread 0.01 (0.71)

Polymorph F3 at 300 K: F3-18 66%, F3-1 31%, F3-4 2.7%. That is 1.9 effective orderings, and DFT moved 65% of the weight.
volume: 26.27 Å³/atom, spread 0.02 (26.25)
r²SCAN+rVV10 gap: 3.708 eV, spread 0.030 (3.671)
r²SCAN+rVV10 direct gap: 3.856 eV, spread 0.028 (3.825)
mean inverse hole mass: 0.03 per electron mass, spread 0.10 (-0.09)
mean inverse electron mass: 0.71 per electron mass, spread 0.02 (0.71)

Polymorph F3 at 450 K: F3-18 70%, F3-1 26%, F3-4 4.4%. That is 1.8 effective orderings, and DFT moved 64% of the weight.
volume: 26.28 Å³/atom, spread 0.02 (26.25)
r²SCAN+rVV10 gap: 3.709 eV, spread 0.033 (3.669)
r²SCAN+rVV10 direct gap: 3.856 eV, spread 0.032 (3.821)
mean inverse hole mass: 0.04 per electron mass, spread 0.09 (-0.06)
mean inverse electron mass: 0.71 per electron mass, spread 0.02 (0.72)

Polymorph F3 at 600 K: F3-18 71%, F3-1 22%, F3-4 5.3%, F3-36 1.1%. That is 1.8 effective orderings, and DFT moved 57% of the weight.
volume: 26.28 Å³/atom, spread 0.02 (26.26)
r²SCAN+rVV10 gap: 3.709 eV, spread 0.036 (3.671)
r²SCAN+rVV10 direct gap: 3.855 eV, spread 0.035 (3.822)
mean inverse hole mass: 0.05 per electron mass, spread 0.09 (-0.04)
mean inverse electron mass: 0.71 per electron mass, spread 0.03 (0.72)

Polymorph F3 at 750 K: F3-18 72%, F3-1 20%, F3-4 5.8%, F3-36 2.5%. That is 1.8 effective orderings, and DFT moved 48% of the weight.
volume: 26.28 Å³/atom, spread 0.02 (26.26)
r²SCAN+rVV10 gap: 3.708 eV, spread 0.038 (3.674)
r²SCAN+rVV10 direct gap: 3.854 eV, spread 0.037 (3.824)
mean inverse hole mass: 0.06 per electron mass, spread 0.09 (-0.01)
mean inverse electron mass: 0.71 per electron mass, spread 0.03 (0.72)

Polymorph F3 at 900 K: F3-18 72%, F3-1 18%, F3-4 6.0%, F3-36 4.3%. That is 1.8 effective orderings, and DFT moved 40% of the weight.
volume: 26.28 Å³/atom, spread 0.02 (26.26)
r²SCAN+rVV10 gap: 3.706 eV, spread 0.040 (3.677)
r²SCAN+rVV10 direct gap: 3.853 eV, spread 0.039 (3.826)
mean inverse hole mass: 0.07 per electron mass, spread 0.10 (0.02)
mean inverse electron mass: 0.72 per electron mass, spread 0.03 (0.73)

Polymorph F3 at 1050 K: F3-18 71%, F3-1 16%, F3-36 6.4%, F3-4 6.1%. That is 1.9 effective orderings, and DFT moved 34% of the weight.
volume: 26.28 Å³/atom, spread 0.02 (26.27)
r²SCAN+rVV10 gap: 3.704 eV, spread 0.043 (3.679)
r²SCAN+rVV10 direct gap: 3.851 eV, spread 0.041 (3.828)
mean inverse hole mass: 0.08 per electron mass, spread 0.10 (0.04)
mean inverse electron mass: 0.72 per electron mass, spread 0.03 (0.73)

Polymorph F3 at 1200 K: F3-18 70%, F3-1 15%, F3-36 8.7%, F3-4 6.1%. That is 1.9 effective orderings, and DFT moved 29% of the weight.
volume: 26.28 Å³/atom, spread 0.02 (26.27)
r²SCAN+rVV10 gap: 3.702 eV, spread 0.045 (3.680)
r²SCAN+rVV10 direct gap: 3.849 eV, spread 0.043 (3.828)
mean inverse hole mass: 0.09 per electron mass, spread 0.11 (0.06)
mean inverse electron mass: 0.72 per electron mass, spread 0.03 (0.73)

Polymorph F3 at 1500 K: F3-18 67%, F3-1 13%, F3-36 13%, F3-4 5.9%. That is 2.0 effective orderings, and DFT moved 22% of the weight.
volume: 26.28 Å³/atom, spread 0.01 (26.27)
r²SCAN+rVV10 gap: 3.698 eV, spread 0.049 (3.679)
r²SCAN+rVV10 direct gap: 3.845 eV, spread 0.045 (3.829)
mean inverse hole mass: 0.10 per electron mass, spread 0.12 (0.09)
mean inverse electron mass: 0.72 per electron mass, spread 0.03 (0.73)

Polymorph F3 at 1800 K: F3-18 64%, F3-36 18%, F3-1 12%, F3-4 5.7%. That is 2.2 effective orderings, and DFT moved 18% of the weight.
volume: 26.28 Å³/atom, spread 0.01 (26.27)
r²SCAN+rVV10 gap: 3.693 eV, spread 0.051 (3.678)
r²SCAN+rVV10 direct gap: 3.841 eV, spread 0.047 (3.828)
mean inverse hole mass: 0.12 per electron mass, spread 0.12 (0.11)
mean inverse electron mass: 0.72 per electron mass, spread 0.04 (0.73)

Polymorph S83 at 100 K, from its state S83 alone, its lowest in free energy:
volume: 25.99 Å³/atom
r²SCAN+rVV10 gap: 3.414 eV
r²SCAN+rVV10 direct gap: 3.424 eV
mean inverse hole mass: 0.66 per electron mass
mean inverse electron mass: 0.99 per electron mass

Polymorph S83 at 200 K, from its state S106 alone, its lowest in free energy:
volume: 26.08 Å³/atom
r²SCAN+rVV10 gap: 3.514 eV
r²SCAN+rVV10 direct gap: 3.514 eV
mean inverse hole mass: 0.65 per electron mass
mean inverse electron mass: 0.97 per electron mass

Polymorph S83 at 300 K, from its state S106 alone, its lowest in free energy:
volume: 26.08 Å³/atom
r²SCAN+rVV10 gap: 3.514 eV
r²SCAN+rVV10 direct gap: 3.514 eV
mean inverse hole mass: 0.65 per electron mass
mean inverse electron mass: 0.97 per electron mass

Polymorph S83 at 450 K, from its state S106 alone, its lowest in free energy:
volume: 26.08 Å³/atom
r²SCAN+rVV10 gap: 3.514 eV
r²SCAN+rVV10 direct gap: 3.514 eV
mean inverse hole mass: 0.65 per electron mass
mean inverse electron mass: 0.97 per electron mass

Polymorph S83 at 600 K, from its state S106 alone, its lowest in free energy:
volume: 26.08 Å³/atom
r²SCAN+rVV10 gap: 3.514 eV
r²SCAN+rVV10 direct gap: 3.514 eV
mean inverse hole mass: 0.65 per electron mass
mean inverse electron mass: 0.97 per electron mass

Polymorph S83 at 750 K, from its state S106 alone, its lowest in free energy:
volume: 26.08 Å³/atom
r²SCAN+rVV10 gap: 3.514 eV
r²SCAN+rVV10 direct gap: 3.514 eV
mean inverse hole mass: 0.65 per electron mass
mean inverse electron mass: 0.97 per electron mass

Polymorph S83 at 900 K, from its state S106 alone, its lowest in free energy:
volume: 26.08 Å³/atom
r²SCAN+rVV10 gap: 3.514 eV
r²SCAN+rVV10 direct gap: 3.514 eV
mean inverse hole mass: 0.65 per electron mass
mean inverse electron mass: 0.97 per electron mass

Polymorph S83 at 1050 K, from its state S106 alone, its lowest in free energy:
volume: 26.08 Å³/atom
r²SCAN+rVV10 gap: 3.514 eV
r²SCAN+rVV10 direct gap: 3.514 eV
mean inverse hole mass: 0.65 per electron mass
mean inverse electron mass: 0.97 per electron mass

Polymorph S83 at 1200 K, from its state S106 alone, its lowest in free energy:
volume: 26.08 Å³/atom
r²SCAN+rVV10 gap: 3.514 eV
r²SCAN+rVV10 direct gap: 3.514 eV
mean inverse hole mass: 0.65 per electron mass
mean inverse electron mass: 0.97 per electron mass

Polymorph S83 at 1500 K, from its state S106 alone, its lowest in free energy:
volume: 26.08 Å³/atom
r²SCAN+rVV10 gap: 3.514 eV
r²SCAN+rVV10 direct gap: 3.514 eV
mean inverse hole mass: 0.65 per electron mass
mean inverse electron mass: 0.97 per electron mass

Polymorph S83 at 1800 K, from its state S106 alone, its lowest in free energy:
volume: 26.08 Å³/atom
r²SCAN+rVV10 gap: 3.514 eV
r²SCAN+rVV10 direct gap: 3.514 eV
mean inverse hole mass: 0.65 per electron mass
mean inverse electron mass: 0.97 per electron mass

Polymorph S81, which is taken as one ordered structure:
volume: 26.06 Å³/atom
r²SCAN+rVV10 gap: 3.414 eV
r²SCAN+rVV10 direct gap: 3.453 eV
mean inverse hole mass: 0.69 per electron mass
mean inverse electron mass: 1.07 per electron mass

Polymorph S94 at 100 K, from its state S93 alone, its lowest in free energy:
volume: 26.02 Å³/atom
r²SCAN+rVV10 gap: 3.368 eV
r²SCAN+rVV10 direct gap: 3.368 eV
mean inverse hole mass: 0.36 per electron mass
mean inverse electron mass: 0.84 per electron mass

Polymorph S94 at 200 K, from its state S94 alone, its lowest in free energy:
volume: 26.05 Å³/atom
r²SCAN+rVV10 gap: 3.443 eV
r²SCAN+rVV10 direct gap: 3.447 eV
mean inverse hole mass: 0.23 per electron mass
mean inverse electron mass: 0.96 per electron mass

Polymorph S94 at 300 K, from its state S94 alone, its lowest in free energy:
volume: 26.05 Å³/atom
r²SCAN+rVV10 gap: 3.443 eV
r²SCAN+rVV10 direct gap: 3.447 eV
mean inverse hole mass: 0.23 per electron mass
mean inverse electron mass: 0.96 per electron mass

Polymorph S94 at 450 K, from its state S94 alone, its lowest in free energy:
volume: 26.05 Å³/atom
r²SCAN+rVV10 gap: 3.443 eV
r²SCAN+rVV10 direct gap: 3.447 eV
mean inverse hole mass: 0.23 per electron mass
mean inverse electron mass: 0.96 per electron mass

Polymorph S94 at 600 K, from its state S94 alone, its lowest in free energy:
volume: 26.05 Å³/atom
r²SCAN+rVV10 gap: 3.443 eV
r²SCAN+rVV10 direct gap: 3.447 eV
mean inverse hole mass: 0.23 per electron mass
mean inverse electron mass: 0.96 per electron mass

Polymorph S94 at 750 K, from its state S94 alone, its lowest in free energy:
volume: 26.05 Å³/atom
r²SCAN+rVV10 gap: 3.443 eV
r²SCAN+rVV10 direct gap: 3.447 eV
mean inverse hole mass: 0.23 per electron mass
mean inverse electron mass: 0.96 per electron mass

Polymorph S94 at 900 K, from its state S94 alone, its lowest in free energy:
volume: 26.05 Å³/atom
r²SCAN+rVV10 gap: 3.443 eV
r²SCAN+rVV10 direct gap: 3.447 eV
mean inverse hole mass: 0.23 per electron mass
mean inverse electron mass: 0.96 per electron mass

Polymorph S94 at 1050 K, from its state S94 alone, its lowest in free energy:
volume: 26.05 Å³/atom
r²SCAN+rVV10 gap: 3.443 eV
r²SCAN+rVV10 direct gap: 3.447 eV
mean inverse hole mass: 0.23 per electron mass
mean inverse electron mass: 0.96 per electron mass

Polymorph S94 at 1200 K, from its state S94 alone, its lowest in free energy:
volume: 26.05 Å³/atom
r²SCAN+rVV10 gap: 3.443 eV
r²SCAN+rVV10 direct gap: 3.447 eV
mean inverse hole mass: 0.23 per electron mass
mean inverse electron mass: 0.96 per electron mass

Polymorph S94 at 1500 K, from its state S94 alone, its lowest in free energy:
volume: 26.05 Å³/atom
r²SCAN+rVV10 gap: 3.443 eV
r²SCAN+rVV10 direct gap: 3.447 eV
mean inverse hole mass: 0.23 per electron mass
mean inverse electron mass: 0.96 per electron mass

Polymorph S94 at 1800 K, from its state S94 alone, its lowest in free energy:
volume: 26.05 Å³/atom
r²SCAN+rVV10 gap: 3.443 eV
r²SCAN+rVV10 direct gap: 3.447 eV
mean inverse hole mass: 0.23 per electron mass
mean inverse electron mass: 0.96 per electron mass

Polymorph F2 at 100 K: F2-32 56%, F2-176 42%, F2-1 1.7%. That is 2.0 effective orderings, and DFT moved 69% of the weight.
volume: 26.16 Å³/atom, spread 0.03 (26.11)
r²SCAN+rVV10 gap: 3.514 eV, spread 0.026 (3.386)
r²SCAN+rVV10 direct gap: 3.515 eV, spread 0.026 (3.391)
mean inverse hole mass: 0.35 per electron mass, spread 0.10 (0.35)
mean inverse electron mass: 0.92 per electron mass, spread 0.08 (0.90)

Polymorph F2 at 200 K: F2-176 50%, F2-32 47%, F2-1 2.6%. That is 2.1 effective orderings, and DFT moved 49% of the weight.
volume: 26.16 Å³/atom, spread 0.03 (26.13)
r²SCAN+rVV10 gap: 3.514 eV, spread 0.032 (3.450)
r²SCAN+rVV10 direct gap: 3.515 eV, spread 0.032 (3.452)
mean inverse hole mass: 0.34 per electron mass, spread 0.10 (0.39)
mean inverse electron mass: 0.94 per electron mass, spread 0.08 (0.88)

Polymorph F2 at 300 K: F2-176 52%, F2-32 43%, F2-1 2.8%, F2-200 1.7%. That is 2.2 effective orderings, and DFT moved 48% of the weight.
volume: 26.16 Å³/atom, spread 0.03 (26.13)
r²SCAN+rVV10 gap: 3.512 eV, spread 0.036 (3.471)
r²SCAN+rVV10 direct gap: 3.514 eV, spread 0.036 (3.473)
mean inverse hole mass: 0.33 per electron mass, spread 0.10 (0.40)
mean inverse electron mass: 0.94 per electron mass, spread 0.08 (0.87)

Polymorph F2 at 450 K: F2-176 52%, F2-32 39%, F2-200 6.0%, F2-1 2.7%. That is 2.3 effective orderings, and DFT moved 42% of the weight.
volume: 26.16 Å³/atom, spread 0.03 (26.14)
r²SCAN+rVV10 gap: 3.507 eV, spread 0.044 (3.484)
r²SCAN+rVV10 direct gap: 3.509 eV, spread 0.044 (3.485)
mean inverse hole mass: 0.32 per electron mass, spread 0.09 (0.39)
mean inverse electron mass: 0.94 per electron mass, spread 0.08 (0.88)

Polymorph F2 at 600 K: F2-176 50%, F2-32 36%, F2-200 11%, F2-1 2.5%. That is 2.5 effective orderings, and DFT moved 34% of the weight.
volume: 26.16 Å³/atom, spread 0.03 (26.15)
r²SCAN+rVV10 gap: 3.501 eV, spread 0.051 (3.487)
r²SCAN+rVV10 direct gap: 3.502 eV, spread 0.051 (3.488)
mean inverse hole mass: 0.31 per electron mass, spread 0.09 (0.37)
mean inverse electron mass: 0.94 per electron mass, spread 0.08 (0.89)

Polymorph F2 at 750 K: F2-176 47%, F2-32 34%, F2-200 17%, F2-1 2.4%. That is 2.7 effective orderings, and DFT moved 27% of the weight.
volume: 26.16 Å³/atom, spread 0.03 (26.15)
r²SCAN+rVV10 gap: 3.494 eV, spread 0.056 (3.486)
r²SCAN+rVV10 direct gap: 3.496 eV, spread 0.056 (3.487)
mean inverse hole mass: 0.31 per electron mass, spread 0.09 (0.36)
mean inverse electron mass: 0.93 per electron mass, spread 0.08 (0.90)

Polymorph F2 at 900 K: F2-176 45%, F2-32 31%, F2-200 21%, F2-1 2.2%. That is 2.9 effective orderings, and DFT moved 22% of the weight.
volume: 26.16 Å³/atom, spread 0.03 (26.15)
r²SCAN+rVV10 gap: 3.489 eV, spread 0.059 (3.483)
r²SCAN+rVV10 direct gap: 3.490 eV, spread 0.059 (3.484)
mean inverse hole mass: 0.31 per electron mass, spread 0.09 (0.34)
mean inverse electron mass: 0.93 per electron mass, spread 0.08 (0.90)

Polymorph F2 at 1050 K: F2-176 43%, F2-32 30%, F2-200 26%, F2-1 2.1%. That is 3.0 effective orderings, and DFT moved 18% of the weight.
volume: 26.16 Å³/atom, spread 0.02 (26.15)
r²SCAN+rVV10 gap: 3.484 eV, spread 0.062 (3.480)
r²SCAN+rVV10 direct gap: 3.485 eV, spread 0.062 (3.481)
mean inverse hole mass: 0.30 per electron mass, spread 0.09 (0.33)
mean inverse electron mass: 0.93 per electron mass, spread 0.08 (0.90)

Polymorph F2 at 1200 K: F2-176 41%, F2-200 29%, F2-32 28%, F2-1 2.0%. That is 3.0 effective orderings, and DFT moved 15% of the weight.
volume: 26.16 Å³/atom, spread 0.02 (26.16)
r²SCAN+rVV10 gap: 3.479 eV, spread 0.063 (3.477)
r²SCAN+rVV10 direct gap: 3.480 eV, spread 0.064 (3.478)
mean inverse hole mass: 0.30 per electron mass, spread 0.09 (0.33)
mean inverse electron mass: 0.92 per electron mass, spread 0.08 (0.91)

Polymorph F2 at 1500 K: F2-176 38%, F2-200 35%, F2-32 26%, F2-1 1.8%. That is 3.0 effective orderings, and DFT moved 11% of the weight.
volume: 26.16 Å³/atom, spread 0.02 (26.16)
r²SCAN+rVV10 gap: 3.472 eV, spread 0.065 (3.471)
r²SCAN+rVV10 direct gap: 3.474 eV, spread 0.066 (3.472)
mean inverse hole mass: 0.29 per electron mass, spread 0.08 (0.31)
mean inverse electron mass: 0.92 per electron mass, spread 0.08 (0.91)

Polymorph F2 at 1800 K: F2-200 39%, F2-176 36%, F2-32 24%, F2-1 1.7%. That is 3.0 effective orderings, and DFT moved 9.0% of the weight.
volume: 26.16 Å³/atom, spread 0.02 (26.16)
r²SCAN+rVV10 gap: 3.467 eV, spread 0.066 (3.467)
r²SCAN+rVV10 direct gap: 3.468 eV, spread 0.067 (3.468)
mean inverse hole mass: 0.29 per electron mass, spread 0.08 (0.31)
mean inverse electron mass: 0.92 per electron mass, spread 0.08 (0.91)

Polymorph S82, which is taken as one ordered structure:
volume: 26.21 Å³/atom
r²SCAN+rVV10 gap: 3.388 eV
r²SCAN+rVV10 direct gap: 3.388 eV
mean inverse hole mass: 0.26 per electron mass
mean inverse electron mass: 0.80 per electron mass

Polymorph S735, which is taken as one ordered structure:
volume: 27.21 Å³/atom
r²SCAN+rVV10 gap: 3.426 eV
r²SCAN+rVV10 direct gap: 3.464 eV
mean inverse hole mass: 0.39 per electron mass
mean inverse electron mass: 1.77 per electron mass

Polymorph S377, which is taken as one ordered structure:
volume: 26.86 Å³/atom
r²SCAN+rVV10 gap: 3.869 eV
r²SCAN+rVV10 direct gap: 3.874 eV
mean inverse hole mass: 0.26 per electron mass
mean inverse electron mass: 0.15 per electron mass

Polymorph S774, which is taken as one ordered structure, from its state S873:
volume: 27.32 Å³/atom
r²SCAN+rVV10 gap: 3.447 eV
r²SCAN+rVV10 direct gap: 3.562 eV
mean inverse hole mass: 0.51 per electron mass
mean inverse electron mass: 1.76 per electron mass

Polymorph S872, which is taken as one ordered structure:
volume: 27.30 Å³/atom
r²SCAN+rVV10 gap: 3.462 eV
r²SCAN+rVV10 direct gap: 3.552 eV
mean inverse hole mass: 0.36 per electron mass
mean inverse electron mass: 1.69 per electron mass

Polymorph S587, which is taken as one ordered structure:
volume: 27.31 Å³/atom
r²SCAN+rVV10 gap: 3.858 eV
r²SCAN+rVV10 direct gap: 3.898 eV
mean inverse hole mass: 0.45 per electron mass
mean inverse electron mass: 0.55 per electron mass

The average r²SCAN+rVV10 gap of polymorph F3 at 300 K, as each ordering's share times its value:
F3-18: 0.6599 × 3.728 = 2.4604
F3-1: 0.3131 × 3.676 = 1.1508
F3-4: 0.0269 × 3.599 = 0.0967
The sum is 3.7080 over shares of 0.9999, which gives 3.708 eV.

The average r²SCAN+rVV10 gap of polymorph F3 at 900 K, as each ordering's share times its value:
F3-18: 0.7185 × 3.728 = 2.6789
F3-1: 0.1786 × 3.676 = 0.6565
F3-4: 0.0599 × 3.599 = 0.2155
F3-36: 0.0430 × 3.608 = 0.1553
The sum is 3.7062 over shares of 1.0000, which gives 3.706 eV.

The average r²SCAN+rVV10 gap of polymorph F2 at 300 K, as each ordering's share times its value:
F2-176: 0.5208 × 3.532 = 1.8393
F2-32: 0.4346 × 3.505 = 1.5233
F2-1: 0.0278 × 3.337 = 0.0927
F2-200: 0.0168 × 3.390 = 0.0571
The sum is 3.5124 over shares of 1.0000, which gives 3.512 eV.

The average r²SCAN+rVV10 gap of polymorph F2 at 900 K, as each ordering's share times its value:
F2-176: 0.4486 × 3.532 = 1.5843
F2-32: 0.3142 × 3.505 = 1.1013
F2-200: 0.2149 × 3.390 = 0.7286
F2-1: 0.0223 × 3.337 = 0.0744
The sum is 3.4886 over shares of 1.0000, which gives 3.489 eV.

The average r²SCAN+rVV10 gap of polymorph F1 at 300 K, as each ordering's share times its value:
F1-39: 0.5917 × 3.433 = 2.0315
F1-1: 0.4081 × 3.398 = 1.3866
The sum is 3.4180 over shares of 0.9998, which gives 3.419 eV.

The average r²SCAN+rVV10 gap of polymorph F1 at 900 K, as each ordering's share times its value:
F1-39: 0.6724 × 3.433 = 2.3086
F1-1: 0.2237 × 3.398 = 0.7600
F1-154: 0.0610 × 3.060 = 0.1866
F1-200: 0.0429 × 3.197 = 0.1371
The sum is 3.3923 over shares of 1.0000, which gives 3.392 eV.

The mean density of states of polymorph F3 at 300 K, per eV and atom, every 0.2 eV from -8 eV, with each ordering's valence top or Fermi level at 0:
0.00 0.00 0.00 0.00 0.00 0.00 0.00 0.00 0.00 0.00 0.02 0.30 0.65 1.00 1.07 0.30 0.01 0.02 0.23 0.20 0.27 0.54 0.59 0.82 0.83 0.84 0.79 0.82 0.85 0.94 1.06 1.24 1.33 1.48 1.62 1.65 1.67 1.51 1.33 1.03 0.32 0.01 0.00 0.00 0.00 0.00 0.00 0.00 0.00 0.00 0.00 0.00 0.00 0.00 0.00 0.00 0.00 0.00 0.02 0.13 0.38 0.49 0.52 0.57 0.57 0.67 0.67 0.63 0.37 0.23 0.18 0.44 0.57 0.43 0.18 0.25 0.30 0.46 0.28 0.13 0.19 0.18 0.27 0.34 0.41 0.44 0.53 0.57

The mean density of states of polymorph F3 at 900 K, per eV and atom, every 0.2 eV from -8 eV, with each ordering's valence top or Fermi level at 0:
0.00 0.00 0.00 0.00 0.00 0.00 0.00 0.00 0.00 0.00 0.02 0.30 0.65 0.99 1.06 0.31 0.01 0.03 0.22 0.21 0.27 0.52 0.56 0.80 0.85 0.86 0.79 0.81 0.84 0.93 1.05 1.23 1.33 1.48 1.62 1.65 1.67 1.51 1.37 1.06 0.32 0.01 0.00 0.00 0.00 0.00 0.00 0.00 0.00 0.00 0.00 0.00 0.00 0.00 0.00 0.00 0.00 0.00 0.02 0.12 0.37 0.49 0.51 0.57 0.56 0.68 0.67 0.64 0.39 0.24 0.18 0.41 0.55 0.43 0.17 0.26 0.31 0.46 0.29 0.14 0.19 0.18 0.27 0.35 0.39 0.45 0.52 0.58

The mean density of states of polymorph F2 at 300 K, per eV and atom, every 0.2 eV from -8 eV, with each ordering's valence top or Fermi level at 0:
0.00 0.00 0.00 0.00 0.00 0.00 0.00 0.00 0.00 0.00 0.00 0.00 0.09 0.48 0.86 1.06 0.75 0.10 0.05 0.14 0.42 0.60 0.75 0.94 0.89 0.71 0.67 0.76 0.81 0.85 1.13 1.23 1.22 1.39 1.57 1.57 1.67 1.62 1.59 1.13 0.25 0.01 0.00 0.00 0.00 0.00 0.00 0.00 0.00 0.00 0.00 0.00 0.00 0.00 0.00 0.00 0.00 0.01 0.04 0.07 0.21 0.47 0.62 0.68 0.86 0.79 0.52 0.18 0.20 0.26 0.25 0.36 0.63 0.74 0.37 0.25 0.19 0.21 0.23 0.36 0.22 0.19 0.24 0.36

The mean density of states of polymorph F2 at 900 K, per eV and atom, every 0.2 eV from -8 eV, with each ordering's valence top or Fermi level at 0:
0.00 0.00 0.00 0.00 0.00 0.00 0.00 0.00 0.00 0.00 0.00 0.00 0.09 0.48 0.86 1.06 0.75 0.10 0.06 0.16 0.43 0.60 0.76 0.96 0.88 0.70 0.68 0.75 0.81 0.86 1.14 1.22 1.23 1.40 1.57 1.57 1.67 1.63 1.59 1.08 0.24 0.01 0.00 0.00 0.00 0.00 0.00 0.00 0.00 0.00 0.00 0.00 0.00 0.00 0.00 0.00 0.00 0.02 0.04 0.08 0.21 0.48 0.63 0.69 0.86 0.79 0.49 0.16 0.20 0.27 0.26 0.36 0.61 0.72 0.38 0.27 0.19 0.22 0.22 0.37 0.24 0.19 0.25 0.36

The mean density of states of polymorph F1 at 300 K, per eV and atom, every 0.2 eV from -8 eV, with each ordering's valence top or Fermi level at 0:
0.00 0.00 0.00 0.00 0.00 0.00 0.00 0.00 0.00 0.00 0.00 0.00 0.23 0.80 0.76 1.19 0.35 0.01 0.07 0.25 0.55 0.77 0.69 0.73 0.74 0.73 0.87 0.76 0.86 0.92 1.08 1.19 1.33 1.52 1.52 1.58 1.67 1.70 1.57 0.74 0.15 0.01 0.00 0.00 0.00 0.00 0.00 0.00 0.00 0.00 0.00 0.00 0.00 0.00 0.00 0.00 0.00 0.03 0.05 0.14 0.23 0.37 0.58 0.74 0.96 0.76 0.50 0.18 0.11 0.32 0.37 0.38 0.55 0.52 0.45 0.32 0.18 0.24 0.22 0.26 0.28 0.26 0.30

The mean density of states of polymorph F1 at 900 K, per eV and atom, every 0.2 eV from -8 eV, with each ordering's valence top or Fermi level at 0:
0.00 0.00 0.00 0.00 0.00 0.00 0.00 0.00 0.00 0.00 0.00 0.03 0.24 0.80 0.75 1.13 0.37 0.02 0.09 0.27 0.56 0.76 0.70 0.73 0.73 0.74 0.86 0.77 0.87 0.93 1.09 1.20 1.34 1.53 1.52 1.58 1.66 1.66 1.52 0.73 0.15 0.01 0.00 0.00 0.00 0.00 0.00 0.00 0.00 0.00 0.00 0.00 0.00 0.00 0.00 0.00 0.00 0.04 0.05 0.15 0.24 0.39 0.59 0.74 0.94 0.75 0.48 0.17 0.13 0.32 0.37 0.39 0.55 0.51 0.44 0.31 0.19 0.24 0.22 0.26 0.28 0.28 0.31

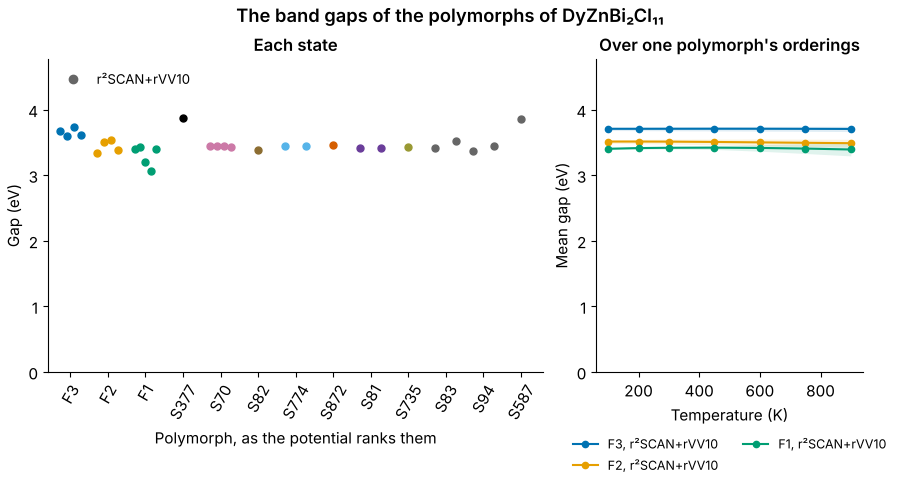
Left, the gaps of each polymorph's states that have DFT; in r²SCAN+rVV10 F3 has 3.60 to 3.73 eV. Right, each polymorph with shared sites averaged over its own static orderings alone, with their spread shaded. In r²SCAN+rVV10 F3 has 3.71 eV at 300 K and 3.71 at 900 K; F2 has 3.51 eV at 300 K and 3.49 at 900 K; F1 has 3.42 eV at 300 K and 3.39 at 900 K.

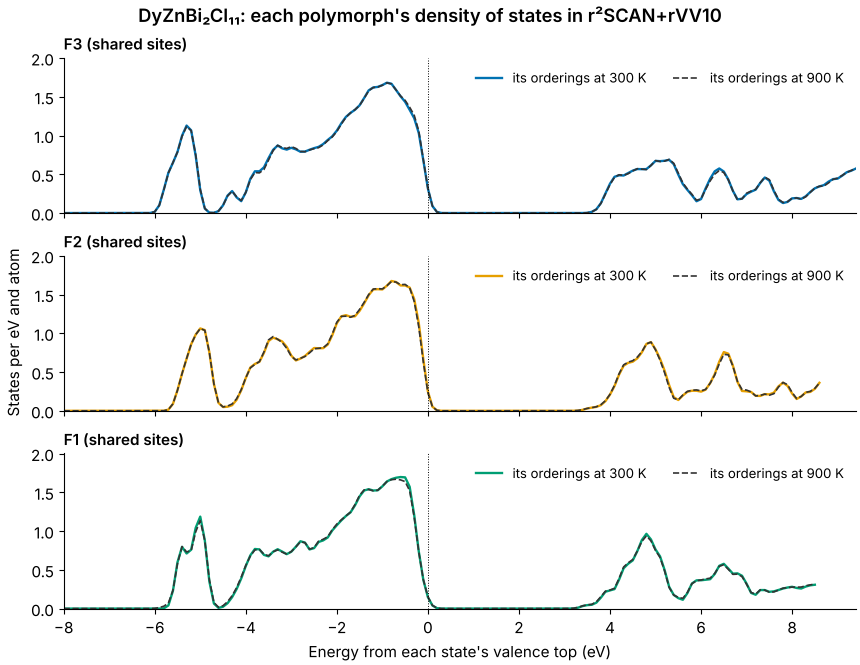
The density of states of F3, F2 and F1, the lowest 3 polymorphs in the potential at 300 K that have DFT. F3, F2 and F1 are each averaged over its own static orderings, as weighted at 300 and 900 K. Each state's valence top is put at 0, and each is smeared by 0.1 eV.
